# The statistical mechanics of BaTi4Ge8

BaTi4Ge8 is treated as an alloy, with no charges. This works out the orderings within each of its polymorphs, which polymorph is lowest at each temperature, and whether it would split into other compounds. These energies come from a learned interatomic potential, not from DFT, and are for static structures at zero pressure. Heights are in meV per atom above the lowest state that the search found. A structure is given by its space group, its conventional cell in Å and degrees, and one atom of each site, with its Wyckoff position and fractional coordinates. Wave vectors and meshes refer to the primitive cell that was calculated, which isn't always the one printed. An atom's neighbours are those within 1.2 times the distance of its nearest, with each distance scaled by the two atoms' covalent radii, and any within the sum of those radii.

## Exchanges

The energy in eV to exchange two atoms and relax, from the cheapest to the dearest exchange tried:
In S1, in a cell of 52 atoms: Ti with Ge, 2.78 to 5.98; Ti with Ba, 2.41 to 5.17; Ge with Ba, 1.87 to 6.03.
In S2, in a cell of 39 atoms: Ti with Ge, 2.39 to 4.18; Ti with Ba, 2.72 to 4.13; Ge with Ba, 1.44 to 4.41.
In S3, in a cell of 52 atoms: Ti with Ge, 3.08 to 5.45; Ti with Ba, 2.35 to 4.27; Ge with Ba, 2.57 to 6.09.
In S4, in a cell of 39 atoms: Ti with Ge, 1.81 to 4.75; Ti with Ba, 2.43 to 3.97; Ge with Ba, 1.89 to 5.51.
In S5, in a cell of 52 atoms: Ti with Ge, 1.73 to 5.15; Ti with Ba, 2.20 to 4.14; Ge with Ba, 0.35 to 5.96.
In S6, in a cell of 52 atoms: Ti with Ge, 2.73 to 4.84; Ti with Ba, 2.01 to 5.60; Ge with Ba, 1.94 to 5.54.
In S8, in a cell of 52 atoms: Ti with Ge, 2.03 to 3.96; Ti with Ba, 0.91 to 4.08; Ge with Ba, 0.05 to 5.57.
In S10, in a cell of 52 atoms: Ti with Ge, 1.77 to 4.76; Ti with Ba, 2.12 to 3.82; Ge with Ba, 1.10 to 4.99.
In S11, in a cell of 52 atoms: Ti with Ge, 3.08 to 4.60; Ti with Ba, 2.18 to 4.23; Ge with Ba, 0.97 to 5.07.
In S12, in a cell of 52 atoms: Ti with Ge, 2.27 to 4.72; Ti with Ba, 1.74 to 4.17; Ge with Ba, 0.22 to 5.24.
In S13, in a cell of 52 atoms: Ti with Ge, 1.55 to 4.93; Ti with Ba, 2.98 to 4.51; Ge with Ba, 0.54 to 4.49.
In S14, in a cell of 52 atoms: Ti with Ge, 1.93 to 5.97; Ti with Ba, 2.52 to 5.26; Ge with Ba, 0.08 to 5.99.

## Competing phases

47 phases of these elements were relaxed in the same potential. They are known or predicted structures, some with an element swapped. The lowest mixture of them with the composition BaTi4Ge8, by shares of the atoms, with formation energies in eV per atom:
0.2308 of BaGe2 (Pnma), -0.5725
0.2308 of Ti5Ge4 (Pnma), -0.7406
0.5385 of TiGe2 (Fddd), -0.4547
The mixture's formation energy is -0.5479 and that of the lowest state of BaTi4Ge8 is -0.4710 eV per atom, so the crystal lies 76.9 meV/atom above the mixture at 0 K, without zero-point energy. At 0 K in this potential, BaTi4Ge8 is unstable against decomposition into BaGe2, Ti5Ge4 and TiGe2. A competing phase that the list lacks would raise that height.

Other phases, with the space group that each started in, its formation energy in eV per atom and its height in meV per atom above that mixture's plane:
Ti5Ge4 (P41212) -0.738, +2
BaGe2 (P-3m1) -0.568, +4
Ti6Ge5 (Ibam) -0.721, +7
TiGe2 (Cmcm) -0.438, +17
Ge (Fd-3m) 0.000, +26
BaGe2 (I41/amd) -0.544, +29
Ba3Ge5 (Cmcm) -0.611, +30
Ge (P63/mmc) 0.008, +34
TiGe (Pnma) -0.631, +38
Ge (P63/mmc) 0.017, +43
BaGe3 (P63/mmc) -0.388, +47
Ti10Ge7 (P-31m) -0.735, +48
Ba8Ge43 (R32) -0.229, +55
Ba7Ge39 (Cmc21) -0.213, +62
BaGe6 (Cmcm) -0.188, +72
Ti5Ge3 (P63/mcm) -0.753, +77
Ti3Ge2 (P4/mbm) -0.706, +92
Ba3Ge4 (Cmmm) -0.631, +98
Ba3Ge4 (P42/mnm) -0.629, +100
Ba2Ge3 (Cmcm) -0.567, +114
Ba3Ge4 (P63/m) -0.585, +144
BaGe (Cmcm) -0.669, +177
Ti2Ge (P-62m) -0.672, +212
Ti2Ge (I4/mcm) -0.608, +276
Ba7Ge6 (Pnma) -0.631, +278
Ti2Ge (P63/mmc) -0.593, +291
Ba5Ge4 (C2/m) -0.603, +334
Ba3Ge2 (P43212) -0.597, +412
Ba5Ge3 (P4/ncc) -0.581, +470
Ba5Ge3 (I4/mcm) -0.578, +473
Ti3Ge (I-4) -0.495, +496
Ti3Ge (P42/n) -0.491, +499
Ti3Ge (Cmcm) -0.446, +544
Ba2Ge (Pnma) -0.560, +559
Ba2Ge (Fm-3m) -0.505, +614
Ba5Ge2 (C2/c) -0.432, +765
Ti (P63/mmc) 0.000, +1312
Ti (P6/mmm) 0.010, +1322
Ti (Fm-3m) 0.056, +1368
Ba (Im-3m) 0.000, +1666
Ba (Cmcm) 0.000, +1666
Ba (Fm-3m) 0.013, +1678

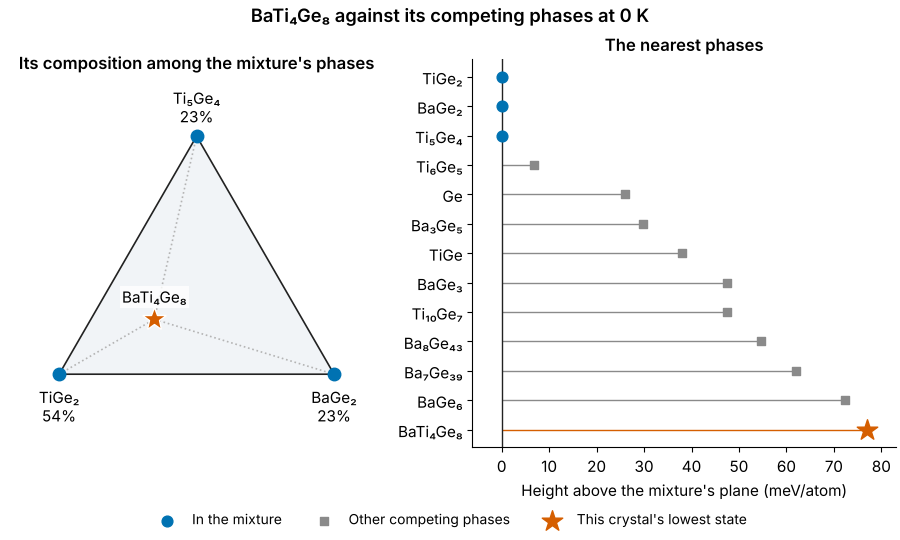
At 0 K the lowest state of BaTi4Ge8 lies 76.9 meV/atom above the lowest mixture of the competing phases that were tried, which by shares of the atoms is 54% TiGe2, 23% BaGe2 and 23% Ti5Ge4. On the right, the lowest form of each nearby phase is set against a plane through the mixture's energies.

## The polymorphs against temperature

A polymorph is one ordered structure, or one framework with all its orderings, and states of nearly the same structure count as one. Its free energy is its static energy, with the free energy of its own orderings if it has any, plus harmonic vibrations, which for a framework are interpolated between those of up to three orderings. The symmetry copies of a framework's lowest ordering don't count as entropy in it. Polymorphs don't mix: at each temperature the crystal takes the one of lowest free energy. The harmonic estimate flatters floppy frameworks, above all when hot, and knows nothing of melting. Orderings are worked out for only a few frameworks at most, so any other polymorph has no entropy of mixing, and its free energy is an upper bound.

The polymorphs in order of free energy at 300 K, with the space group (at a tolerance of its own, so it can differ from the other tables') and the volume in Å³/atom of the lowest state, and the energy in meV per atom above the products: static, and then the free energy at 100, 300, 600 and 900 K:
S1, Amm2, 18.48: +76.9; +76.8, +77.2, +77.6, +78.0
S2, Cm, 18.51: +83.0; +82.5, +82.3, +81.9, +81.4
S3, Imm2, 18.50: +84.7; +84.2, +84.1, +83.8, +83.4
S4, Amm2, 18.52: +87.9; +87.2, +86.6, +85.5, +84.4
S8, Cm, 18.50: +91.4; +90.5, +89.7, +88.3, +86.8
S5, Pm, 18.55: +90.5; +90.0, +89.9, +89.6, +89.2
S6, Cm, 18.60: +90.5; +90.2, +90.3, +90.2, +90.1
S10, Cm, 18.59: +92.6; +92.2, +92.1, +91.8, +91.4
S11, Cm, 18.57: +93.5; +93.0, +92.7, +92.0, +91.3
S12, Cm, 18.55: +93.5; +93.0, +93.0, +92.6, +92.1
S13, P1, 18.63: +94.6; +94.2, +94.2, +94.0, +93.8
S16, Cm, 18.56: +96.6; +95.6, +94.8, +93.4, +91.8
S581, P2, 19.47: +138.9; +134.3, +127.5, +116.7, +105.7 (soft modes, so its free energy is rough)

Would BaTi4Ge8 split into other compounds? At each temperature in K, its lowest polymorph, that polymorph's free energy in meV per atom above the products', so that it splits where this is positive, and the reaction:
0 (static): S1, +76.9; 3 BaTi4Ge8 → 3 BaGe2 + Ti5Ge4 + 7 TiGe2
100: S1, +76.8; 3 BaTi4Ge8 → 3 BaGe2 + Ti5Ge4 + 7 TiGe2
200: S1, +77.0; 3 BaTi4Ge8 → 3 BaGe2 + Ti5Ge4 + 7 TiGe2
300: S1, +77.2; 3 BaTi4Ge8 → 3 BaGe2 + Ti5Ge4 + 7 TiGe2
450: S1, +77.4; 3 BaTi4Ge8 → 3 BaGe2 + Ti5Ge4 + 7 TiGe2
600: S1, +77.6; 3 BaTi4Ge8 → 3 BaGe2 + Ti5Ge4 + 7 TiGe2
750: S1, +77.8; 3 BaTi4Ge8 → 3 BaGe2 + Ti5Ge4 + 7 TiGe2
900: S1, +78.0; 3 BaTi4Ge8 → 3 BaGe2 + Ti5Ge4 + 7 TiGe2

In this potential, at 100, 200, 300, 450, 600, 750 and 900 K BaTi4Ge8 is unstable, and would split into BaGe2, Ti5Ge4 and TiGe2. The products are the lowest mixture of the competing phases at each temperature, as ordered harmonic solids or ideal gases at 1 bar. There are no liquids, so a temperature at which a gas appears is rough. They form no solid solutions, which flatters a hot crystal. Nothing here says how fast it would split.

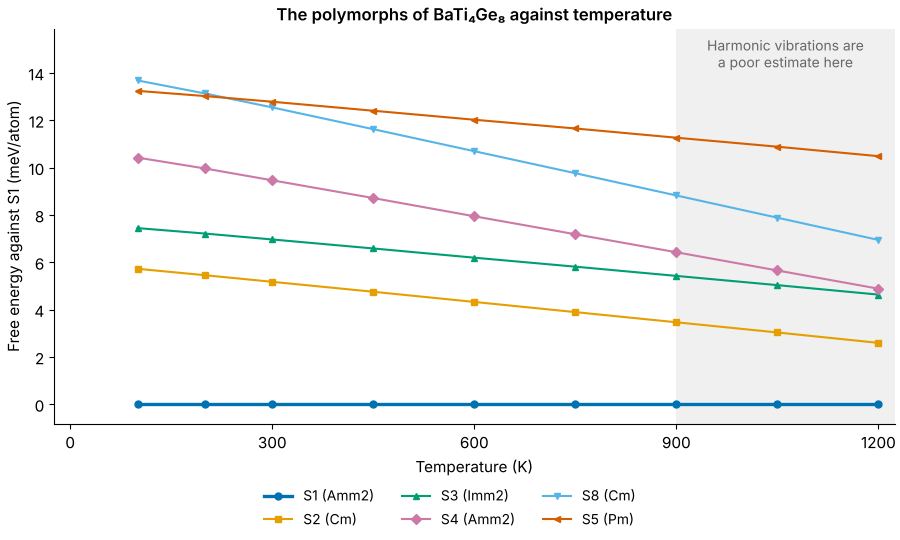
The free energies of the 6 polymorphs that come nearest to the lowest at some temperature up to 900 K, each with harmonic vibrations and any orderings of its own. The lowest is S1 from 100 to 900 K. The next is S2 at 300 K, 5.2 meV/atom higher, and S2 at 900 K, 3.5 meV/atom higher.

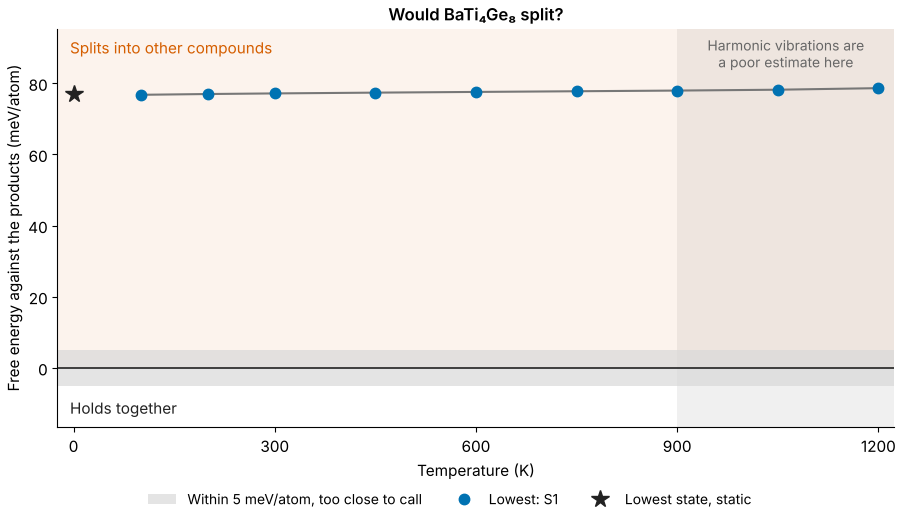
The free energy of the lowest polymorph against the lowest products at each temperature, in the learned potential with harmonic vibrations on both sides. It lies at +77.2 meV/atom at 300 K and +78.0 at 900 K. The products are BaGe2, Ti5Ge4 and TiGe2 at 300 K, and the same at 900 K. By 1200 K they are BaGe2, Ti6Ge5 and TiGe2. They form no solid solutions, and nothing is allowed to melt.
